# The melt: density, structure, diffusion and viscosity: Sr3Y13Al4, polymorph F1

Sr3Y13Al4 is treated as an alloy, with no charges.

Classical molecular dynamics of the melt in a learned interatomic potential, with diffusion from mean squared displacements and viscosity from the Green–Kubo relation. A melt has no memory of a polymorph, so this holds for the composition. The box holds 240 atoms for 82 ps, so the melt cannot part into two liquids or lose a gas as a real one might, and diffusion in so small a box is somewhat too slow. The nuclei are classical, and the potential has no explicit electrons.

A box of 240 atoms was melted at 1871 K and drawn out into a cube. Copies were run at 1.05, 1.2 and 1.35 times 1200 K, a working value that was set from the runs on polymorph F1 and is not a melting point. Each settled for 12 ps and was measured for 20 ps at zero pressure, and then ran for 50 ps at its mean volume with a weak thermostat. The time step was 3 fs.

A run is left out if it swelled to over 2.5 times the volume of the crystal at rest, as when something boils off, or if its volume drifted steadily by over 6% from the first three tenths of the measured stretch to the last three. So is any run hotter than one that swelled.

| T (K) | Volume over the crystal's | Drift (%) | Kept |
| --- | --- | --- | --- |
| 1260 | 1.09 ± 0.01 | 0.4 | yes |
| 1440 | 1.10 ± 0.01 | -0.5 | yes |
| 1620 | 1.11 ± 0.01 | -1.1 | yes |

## Density and heat capacity

The enthalpy is measured from the crystal at rest, whose volume is 31.29 Å³ per atom. Errors are from five blocks, and are doubled, since a melt's blocks are correlated. The density is 1.66054 × 76.328/V, where 76.328 is the mean atomic mass.

| T set (K) | T found (K) | Enthalpy (meV/atom) | V (Å³/atom) | Density (g/cm³) |
| --- | --- | --- | --- | --- |
| 1260 | 1260 | 461.7 ± 8.8 | 34.11 ± 0.13 | 3.716 ± 0.014 |
| 1440 | 1428 | 525.5 ± 11.8 | 34.35 ± 0.16 | 3.690 ± 0.017 |
| 1620 | 1605 | 582.6 ± 5.6 | 34.73 ± 0.26 | 3.649 ± 0.028 |

A melt that is still settling, or boiling, shows a drift. These are successive tenths of each measured stretch, as the enthalpy and V.

| Tenth | 1260 K | 1440 K | 1620 K |
| --- | --- | --- | --- |
| 1 | 440.6, 33.85 | 517.0, 34.57 | 595.3, 34.83 |
| 2 | 463.4, 33.94 | 527.8, 34.58 | 577.3, 34.71 |
| 3 | 465.0, 34.06 | 548.5, 34.46 | 572.8, 34.53 |
| 4 | 479.1, 34.45 | 532.7, 34.04 | 593.4, 35.25 |
| 5 | 470.0, 34.41 | 507.1, 33.94 | 589.0, 35.24 |
| 6 | 471.7, 33.94 | 513.6, 34.43 | 587.5, 34.89 |
| 7 | 473.8, 34.18 | 539.4, 34.39 | 577.0, 34.88 |
| 8 | 449.5, 34.17 | 536.0, 34.63 | 567.0, 34.39 |
| 9 | 448.6, 34.10 | 519.6, 34.25 | 586.7, 34.55 |
| 10 | 454.8, 33.97 | 512.9, 34.18 | 579.5, 34.03 |

A straight line's slope is Σ (T − T̄) y / Σ (T − T̄)², with the temperatures found, and its error is from the points' errors or their scatter, whichever is larger. With y = ln V the expansion is 3.13/59526 = 53 ± 24 × 10⁻⁶/K, and with y the enthalpy the heat capacity is 20842/59526 = 0.3501 meV/K per atom, or 4.06 ± 0.35 k.

## Structure

g(r) is the density of one element's atoms at a distance r from another's, over their mean density. It was gathered in steps of 0.05 Å, and is printed in steps of 0.1 Å from the first that isn't empty.

At 1260 K:

| r (Å) | Al–Al | Al–Sr | Al–Y | Sr–Sr | Sr–Y | Y–Y |
| --- | --- | --- | --- | --- | --- | --- |
| 2.25 | 0.01 | 0 | 0 | 0 | 0 | 0 |
| 2.35 | 0.22 | 0 | 0 | 0 | 0 | 0 |
| 2.45 | 0.66 | 0 | 0 | 0 | 0 | 0 |
| 2.55 | 1.38 | 0 | 0.03 | 0 | 0 | 0 |
| 2.65 | 1.86 | 0.01 | 0.25 | 0 | 0 | 0 |
| 2.75 | 1.78 | 0.03 | 0.96 | 0 | 0 | 0.03 |
| 2.85 | 1.80 | 0.12 | 2.22 | 0 | 0 | 0.10 |
| 2.95 | 1.22 | 0.38 | 3.61 | 0.01 | 0.02 | 0.28 |
| 3.05 | 1.02 | 0.74 | 4.28 | 0.03 | 0.04 | 0.69 |
| 3.15 | 0.72 | 1.23 | 4.28 | 0.18 | 0.16 | 1.32 |
| 3.25 | 0.62 | 1.64 | 3.69 | 0.35 | 0.30 | 2.13 |
| 3.35 | 0.45 | 1.68 | 2.98 | 0.72 | 0.53 | 2.76 |
| 3.45 | 0.35 | 1.65 | 2.24 | 1.42 | 0.87 | 3.17 |
| 3.55 | 0.38 | 1.44 | 1.69 | 2.39 | 1.15 | 3.18 |
| 3.65 | 0.32 | 1.29 | 1.27 | 3.59 | 1.33 | 2.90 |
| 3.75 | 0.34 | 1.15 | 0.98 | 4.16 | 1.45 | 2.52 |
| 3.85 | 0.37 | 0.97 | 0.71 | 4.88 | 1.36 | 2.10 |
| 3.95 | 0.47 | 0.78 | 0.59 | 5.32 | 1.37 | 1.66 |
| 4.05 | 0.48 | 0.58 | 0.51 | 5.10 | 1.25 | 1.33 |
| 4.15 | 0.65 | 0.58 | 0.43 | 4.70 | 1.09 | 1.03 |
| 4.25 | 0.71 | 0.46 | 0.39 | 4.30 | 0.93 | 0.91 |
| 4.35 | 0.83 | 0.40 | 0.38 | 4.07 | 0.76 | 0.78 |
| 4.45 | 0.93 | 0.40 | 0.41 | 3.58 | 0.68 | 0.66 |
| 4.55 | 1.10 | 0.35 | 0.41 | 3.01 | 0.56 | 0.59 |
| 4.65 | 1.20 | 0.34 | 0.46 | 2.70 | 0.50 | 0.54 |
| 4.75 | 1.31 | 0.36 | 0.51 | 2.25 | 0.45 | 0.53 |
| 4.85 | 1.42 | 0.38 | 0.58 | 1.79 | 0.41 | 0.55 |
| 4.95 | 1.42 | 0.35 | 0.67 | 1.71 | 0.39 | 0.56 |
| 5.05 | 1.54 | 0.39 | 0.79 | 1.54 | 0.39 | 0.59 |
| 5.15 | 1.55 | 0.42 | 0.91 | 1.32 | 0.40 | 0.65 |
| 5.25 | 1.48 | 0.51 | 1.04 | 1.28 | 0.39 | 0.71 |
| 5.35 | 1.45 | 0.57 | 1.15 | 1.14 | 0.44 | 0.78 |
| 5.45 | 1.42 | 0.66 | 1.21 | 1.19 | 0.46 | 0.88 |
| 5.55 | 1.35 | 0.67 | 1.28 | 1.04 | 0.49 | 0.98 |
| 5.65 | 1.33 | 0.77 | 1.36 | 1.09 | 0.54 | 1.07 |
| 5.75 | 1.25 | 0.80 | 1.38 | 1.07 | 0.56 | 1.15 |
| 5.85 | 1.32 | 0.85 | 1.39 | 1.03 | 0.68 | 1.25 |
| 5.95 | 1.29 | 0.89 | 1.39 | 1.06 | 0.72 | 1.34 |

At 1440 K:

| r (Å) | Al–Al | Al–Sr | Al–Y | Sr–Sr | Sr–Y | Y–Y |
| --- | --- | --- | --- | --- | --- | --- |
| 2.25 | 0.03 | 0 | 0 | 0 | 0 | 0 |
| 2.35 | 0.22 | 0 | 0 | 0 | 0 | 0 |
| 2.45 | 0.67 | 0 | 0.01 | 0 | 0 | 0 |
| 2.55 | 1.22 | 0 | 0.07 | 0 | 0 | 0 |
| 2.65 | 1.62 | 0 | 0.37 | 0 | 0 | 0.01 |
| 2.75 | 1.61 | 0.06 | 1.11 | 0 | 0 | 0.04 |
| 2.85 | 1.42 | 0.18 | 2.36 | 0 | 0.01 | 0.13 |
| 2.95 | 1.18 | 0.45 | 3.47 | 0.03 | 0.03 | 0.37 |
| 3.05 | 0.83 | 0.75 | 4.06 | 0.05 | 0.10 | 0.79 |
| 3.15 | 0.61 | 1.28 | 4.16 | 0.24 | 0.20 | 1.37 |
| 3.25 | 0.54 | 1.72 | 3.59 | 0.41 | 0.39 | 2.06 |
| 3.35 | 0.48 | 1.70 | 2.87 | 1.11 | 0.60 | 2.63 |
| 3.45 | 0.43 | 1.54 | 2.17 | 1.65 | 1.01 | 2.94 |
| 3.55 | 0.37 | 1.43 | 1.68 | 2.35 | 1.23 | 2.92 |
| 3.65 | 0.39 | 1.33 | 1.26 | 3.00 | 1.37 | 2.79 |
| 3.75 | 0.41 | 1.06 | 0.96 | 4.07 | 1.51 | 2.46 |
| 3.85 | 0.44 | 0.90 | 0.76 | 4.43 | 1.46 | 2.04 |
| 3.95 | 0.40 | 0.75 | 0.66 | 4.69 | 1.36 | 1.68 |
| 4.05 | 0.61 | 0.68 | 0.56 | 4.76 | 1.28 | 1.32 |
| 4.15 | 0.62 | 0.53 | 0.49 | 4.31 | 1.05 | 1.13 |
| 4.25 | 0.67 | 0.58 | 0.46 | 3.79 | 0.93 | 0.93 |
| 4.35 | 0.78 | 0.53 | 0.42 | 3.53 | 0.82 | 0.77 |
| 4.45 | 0.96 | 0.40 | 0.44 | 3.37 | 0.72 | 0.69 |
| 4.55 | 1.00 | 0.42 | 0.45 | 2.94 | 0.62 | 0.63 |
| 4.65 | 1.10 | 0.42 | 0.49 | 2.42 | 0.56 | 0.59 |
| 4.75 | 1.21 | 0.38 | 0.53 | 2.13 | 0.51 | 0.58 |
| 4.85 | 1.32 | 0.42 | 0.57 | 1.94 | 0.49 | 0.54 |
| 4.95 | 1.35 | 0.43 | 0.68 | 1.70 | 0.45 | 0.57 |
| 5.05 | 1.34 | 0.47 | 0.77 | 1.45 | 0.43 | 0.59 |
| 5.15 | 1.39 | 0.49 | 0.92 | 1.31 | 0.42 | 0.65 |
| 5.25 | 1.39 | 0.55 | 0.98 | 1.14 | 0.44 | 0.72 |
| 5.35 | 1.37 | 0.61 | 1.08 | 1.13 | 0.43 | 0.79 |
| 5.45 | 1.33 | 0.64 | 1.19 | 1.08 | 0.50 | 0.86 |
| 5.55 | 1.34 | 0.78 | 1.23 | 1.02 | 0.56 | 0.97 |
| 5.65 | 1.33 | 0.82 | 1.28 | 1.04 | 0.58 | 1.05 |
| 5.75 | 1.32 | 0.91 | 1.35 | 1.00 | 0.61 | 1.13 |
| 5.85 | 1.33 | 0.89 | 1.36 | 0.93 | 0.71 | 1.21 |
| 5.95 | 1.28 | 0.98 | 1.36 | 1.07 | 0.75 | 1.28 |

At 1620 K:

| r (Å) | Al–Al | Al–Sr | Al–Y | Sr–Sr | Sr–Y | Y–Y |
| --- | --- | --- | --- | --- | --- | --- |
| 2.15 | 0.01 | 0 | 0 | 0 | 0 | 0 |
| 2.25 | 0.04 | 0 | 0 | 0 | 0 | 0 |
| 2.35 | 0.31 | 0 | 0 | 0 | 0 | 0 |
| 2.45 | 0.80 | 0 | 0.01 | 0 | 0 | 0 |
| 2.55 | 1.28 | 0 | 0.11 | 0 | 0 | 0 |
| 2.65 | 1.58 | 0.02 | 0.45 | 0 | 0 | 0.02 |
| 2.75 | 1.99 | 0.06 | 1.22 | 0.01 | 0 | 0.06 |
| 2.85 | 1.67 | 0.27 | 2.34 | 0.01 | 0.02 | 0.18 |
| 2.95 | 1.26 | 0.60 | 3.39 | 0.05 | 0.05 | 0.47 |
| 3.05 | 1.03 | 0.91 | 3.88 | 0.12 | 0.10 | 0.89 |
| 3.15 | 0.81 | 1.37 | 3.82 | 0.25 | 0.22 | 1.47 |
| 3.25 | 0.69 | 1.59 | 3.30 | 0.57 | 0.41 | 2.12 |
| 3.35 | 0.55 | 1.65 | 2.70 | 1.10 | 0.69 | 2.64 |
| 3.45 | 0.53 | 1.73 | 2.11 | 1.84 | 0.94 | 2.84 |
| 3.55 | 0.41 | 1.53 | 1.61 | 2.65 | 1.12 | 2.83 |
| 3.65 | 0.45 | 1.38 | 1.33 | 3.02 | 1.30 | 2.63 |
| 3.75 | 0.37 | 1.14 | 1.01 | 3.78 | 1.41 | 2.32 |
| 3.85 | 0.47 | 1.03 | 0.84 | 4.16 | 1.35 | 1.99 |
| 3.95 | 0.50 | 0.86 | 0.69 | 4.58 | 1.31 | 1.65 |
| 4.05 | 0.51 | 0.72 | 0.55 | 4.41 | 1.19 | 1.39 |
| 4.15 | 0.64 | 0.61 | 0.52 | 4.46 | 1.07 | 1.15 |
| 4.25 | 0.74 | 0.56 | 0.51 | 3.99 | 0.93 | 0.97 |
| 4.35 | 0.78 | 0.49 | 0.44 | 3.64 | 0.81 | 0.84 |
| 4.45 | 0.90 | 0.43 | 0.47 | 3.09 | 0.71 | 0.74 |
| 4.55 | 0.98 | 0.43 | 0.46 | 2.75 | 0.62 | 0.67 |
| 4.65 | 1.08 | 0.43 | 0.50 | 2.56 | 0.53 | 0.62 |
| 4.75 | 1.19 | 0.40 | 0.55 | 2.11 | 0.53 | 0.61 |
| 4.85 | 1.27 | 0.45 | 0.65 | 1.98 | 0.52 | 0.60 |
| 4.95 | 1.34 | 0.47 | 0.70 | 1.65 | 0.46 | 0.60 |
| 5.05 | 1.41 | 0.47 | 0.79 | 1.51 | 0.47 | 0.63 |
| 5.15 | 1.38 | 0.51 | 0.88 | 1.38 | 0.46 | 0.68 |
| 5.25 | 1.38 | 0.54 | 1.00 | 1.23 | 0.46 | 0.72 |
| 5.35 | 1.43 | 0.58 | 1.07 | 1.18 | 0.48 | 0.80 |
| 5.45 | 1.34 | 0.70 | 1.19 | 1.15 | 0.50 | 0.86 |
| 5.55 | 1.35 | 0.70 | 1.24 | 1.14 | 0.53 | 0.94 |
| 5.65 | 1.30 | 0.81 | 1.28 | 1.07 | 0.57 | 1.03 |
| 5.75 | 1.31 | 0.86 | 1.31 | 1.02 | 0.63 | 1.11 |
| 5.85 | 1.23 | 0.91 | 1.31 | 0.97 | 0.68 | 1.20 |
| 5.95 | 1.20 | 0.97 | 1.32 | 1.15 | 0.78 | 1.24 |

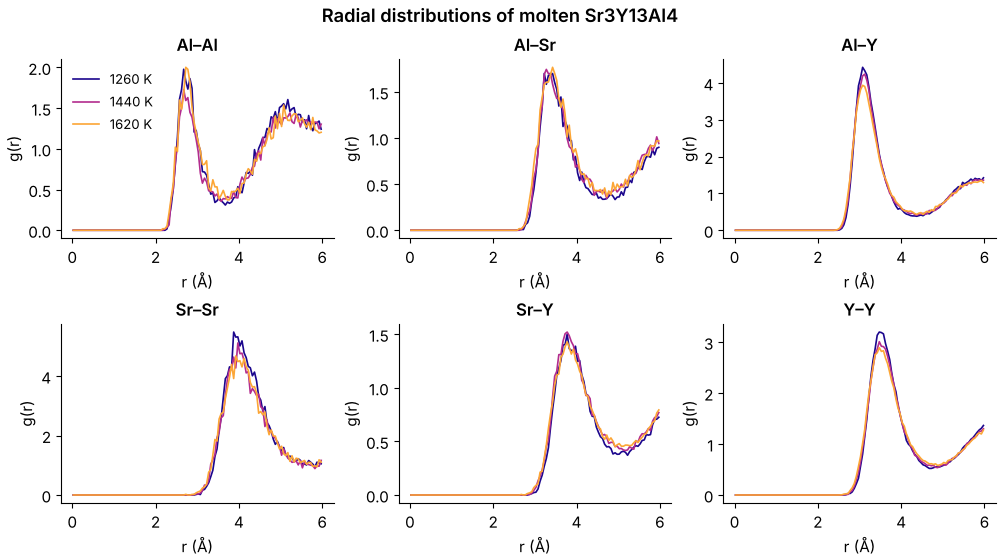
The radial distribution of each pair of elements in molten Sr3Y13Al4, at 1260, 1440 and 1620 K.

The number of neighbours is the integral of 4πr²ρ g(r) out to the minimum after the first peak, on the finer steps. A peak under 0.8 doesn't count, and a pair is left out unless g(r), smoothed, then falls to under 1 and under 0.6 of the peak within the range gathered.

| T (K) | Pair | Peak (Å) | Height | Minimum (Å) | Of the second round the first | Of the first round the second |
| --- | --- | --- | --- | --- | --- | --- |
| 1260 | Al–Al | 2.68 | 2.0 | 3.70 | 0.79 | 0.79 |
| 1440 | Al–Al | 2.68 | 1.7 | 3.60 | 0.68 | 0.68 |
| 1620 | Al–Al | 2.73 | 2.0 | 3.75 | 0.85 | 0.85 |
| 1260 | Al–Sr | 3.43 | 1.7 | 4.65 | 1.17 | 1.56 |
| 1440 | Al–Sr | 3.28 | 1.7 | 4.75 | 1.25 | 1.66 |
| 1620 | Al–Sr | 3.43 | 1.8 | 4.75 | 1.31 | 1.74 |
| 1260 | Al–Y | 3.08 | 4.4 | 4.35 | 8.10 | 2.49 |
| 1440 | Al–Y | 3.12 | 4.2 | 4.40 | 8.15 | 2.51 |
| 1620 | Al–Y | 3.08 | 3.9 | 4.45 | 8.03 | 2.47 |
| 1440 | Sr–Sr | 3.98 | 5.1 | 5.85 | 6.52 | 6.52 |
| 1260 | Sr–Y | 3.78 | 1.5 | 5.00 | 6.03 | 1.39 |
| 1440 | Sr–Y | 3.78 | 1.5 | 5.15 | 6.79 | 1.57 |
| 1620 | Sr–Y | 3.78 | 1.4 | 5.15 | 6.60 | 1.52 |
| 1260 | Y–Y | 3.48 | 3.2 | 4.75 | 9.55 | 9.55 |
| 1440 | Y–Y | 3.48 | 3.0 | 4.90 | 9.86 | 9.86 |
| 1620 | Y–Y | 3.48 | 2.9 | 4.90 | 9.86 | 9.86 |

## Diffusion

The mean squared displacement of Al, in Å²:

| Time (ps) | 1260 K | 1440 K | 1620 K |
| --- | --- | --- | --- |
| 0.1 | 0.41 | 0.48 | 0.57 |
| 0.2 | 0.55 | 0.67 | 0.83 |
| 0.3 | 0.71 | 0.88 | 1.13 |
| 0.4 | 0.83 | 1.07 | 1.39 |
| 0.7 | 1.13 | 1.57 | 2.11 |
| 1.2 | 1.55 | 2.33 | 3.27 |
| 1.9 | 2.14 | 3.34 | 4.81 |
| 3.1 | 3.11 | 4.99 | 7.40 |
| 5.0 | 4.59 | 7.44 | 11.49 |
| 7.5 | 6.50 | 10.76 | 17.16 |
| 10.0 | 8.34 | 14.08 | 22.29 |
| 12.5 | 10.09 | 17.76 | 27.36 |
| 15.0 | 11.94 | 21.18 | 32.57 |
| 17.5 | 13.86 | 23.77 | 36.41 |
| 20.0 | 15.48 | 26.96 | 41.55 |

The mean squared displacement of Sr, in Å²:

| Time (ps) | 1260 K | 1440 K | 1620 K |
| --- | --- | --- | --- |
| 0.1 | 0.28 | 0.32 | 0.38 |
| 0.2 | 0.71 | 0.81 | 0.96 |
| 0.3 | 0.94 | 1.10 | 1.34 |
| 0.4 | 1.09 | 1.30 | 1.63 |
| 0.7 | 1.46 | 1.82 | 2.38 |
| 1.2 | 1.94 | 2.60 | 3.52 |
| 1.9 | 2.64 | 3.73 | 5.02 |
| 3.1 | 3.78 | 5.52 | 7.58 |
| 5.0 | 5.68 | 8.59 | 11.57 |
| 7.5 | 8.11 | 12.86 | 16.98 |
| 10.0 | 10.25 | 17.24 | 21.80 |
| 12.5 | 11.82 | 21.44 | 27.12 |
| 15.0 | 13.94 | 24.95 | 31.90 |
| 17.5 | 15.47 | 28.24 | 37.17 |
| 20.0 | 16.65 | 31.95 | 41.91 |

The mean squared displacement of Y, in Å²:

| Time (ps) | 1260 K | 1440 K | 1620 K |
| --- | --- | --- | --- |
| 0.1 | 0.25 | 0.29 | 0.33 |
| 0.2 | 0.52 | 0.61 | 0.73 |
| 0.3 | 0.64 | 0.78 | 0.96 |
| 0.4 | 0.75 | 0.94 | 1.19 |
| 0.7 | 1.00 | 1.33 | 1.78 |
| 1.2 | 1.37 | 1.92 | 2.70 |
| 1.9 | 1.88 | 2.73 | 3.99 |
| 3.1 | 2.74 | 4.13 | 6.17 |
| 5.0 | 4.08 | 6.29 | 9.54 |
| 7.5 | 5.82 | 9.27 | 13.86 |
| 10.0 | 7.47 | 12.19 | 17.91 |
| 12.5 | 8.96 | 15.22 | 21.89 |
| 15.0 | 10.48 | 18.24 | 26.33 |
| 17.5 | 11.93 | 20.99 | 30.37 |
| 20.0 | 13.20 | 24.05 | 34.54 |

D is a sixth of the slope between a tenth and four tenths of the run, with an error from resampling the atoms. The table has it in 10⁻⁵ cm²/s, which is a tenth of an Å²/ps.

| Element | 1260 K | 1440 K | 1620 K |
| --- | --- | --- | --- |
| Al | 1.21 ± 0.12 | 2.18 ± 0.21 | 3.30 ± 0.31 |
| Sr | 1.22 ± 0.13 | 2.58 ± 0.22 | 3.36 ± 0.45 |
| Y | 1.01 ± 0.07 | 1.97 ± 0.09 | 2.76 ± 0.13 |

## Viscosity

The viscosity is V/kT times the integral of a shear stress's correlation with itself. Five independent shear stresses were followed, each in two halves of the run, and the error is the standard error of those ten. The table has the integral in mPa s against its upper limit.

| Limit (ps) | 1260 K | 1440 K | 1620 K |
| --- | --- | --- | --- |
| 0.2 | 1.95 ± 0.12 | 2.30 ± 0.08 | 1.66 ± 0.07 |
| 0.4 | 2.50 ± 0.21 | 3.15 ± 0.20 | 1.99 ± 0.13 |
| 0.6 | 2.92 ± 0.28 | 3.78 ± 0.32 | 2.08 ± 0.19 |
| 0.8 | 3.20 ± 0.34 | 4.17 ± 0.43 | 2.07 ± 0.23 |
| 1.0 | 3.43 ± 0.43 | 4.54 ± 0.50 | 2.08 ± 0.26 |
| 1.2 | 3.60 ± 0.53 | 4.85 ± 0.60 | 2.07 ± 0.33 |
| 1.4 | 3.73 ± 0.58 | 5.14 ± 0.69 | 2.04 ± 0.36 |
| 1.6 | 3.72 ± 0.65 | 5.42 ± 0.78 | 2.07 ± 0.38 |
| 1.8 | 3.76 ± 0.71 | 5.59 ± 0.87 | 2.12 ± 0.40 |
| 2.0 | 3.81 ± 0.80 | 5.57 ± 0.93 | 2.15 ± 0.45 |
| 2.2 | 3.85 ± 0.84 | 5.70 ± 0.97 | 2.17 ± 0.48 |
| 2.4 | 3.83 ± 0.89 | 5.71 ± 0.98 | 2.14 ± 0.49 |
| 2.6 | 3.79 ± 0.90 | 5.63 ± 0.98 | 2.07 ± 0.51 |
| 2.8 | 3.78 ± 0.94 | 5.69 ± 0.96 | 2.15 ± 0.52 |
| 3.0 | 3.76 ± 0.92 | 5.87 ± 0.95 | 2.09 ± 0.54 |
| 3.2 | 3.67 ± 0.89 | 6.04 ± 0.95 | 2.09 ± 0.55 |
| 3.4 | 3.45 ± 0.86 | 6.04 ± 1.00 | 2.11 ± 0.59 |
| 3.6 | 3.35 ± 0.83 | 6.02 ± 1.07 | 2.13 ± 0.64 |
| 3.8 | 3.36 ± 0.80 | 5.99 ± 1.09 | 2.08 ± 0.65 |
| 4.0 | 3.40 ± 0.78 | 6.08 ± 1.12 | 2.07 ± 0.65 |

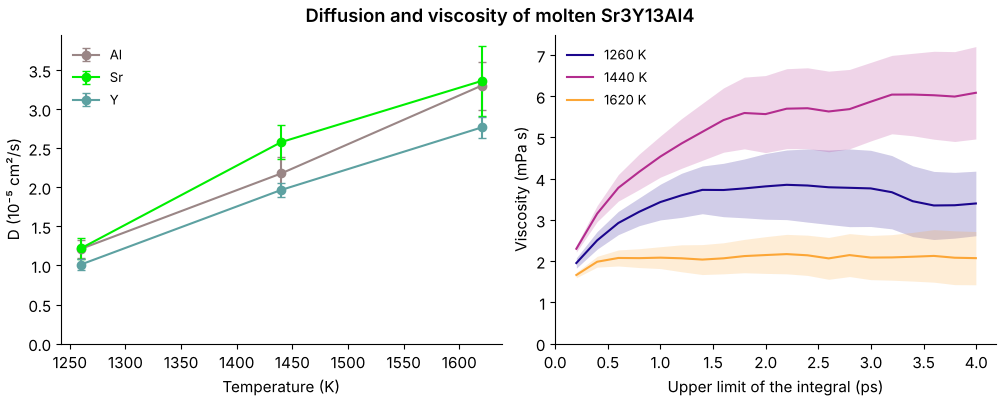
Each element's diffusion coefficient in molten Sr3Y13Al4 against temperature (left), and the Green–Kubo integral of its shear stress with its standard error (right). Its noise grows with the limit, so a viscosity is read from the first stretch that rises by under 15%, if there is one, and leaves out any later drift.

Noise grows with the limit, so the value taken is the mean over the first stretch, from 0.6, 1, 1.4 or 2 ps to twice that, in which the integral rises by under 15%. Half that stretch's change is added to its error in quadrature. Failing such a stretch the last is used, and gives only a lower limit if the rise is larger than the error. At 1260 K it is 3.68 ± 0.65 mPa s, from 1 to 2 ps. At 1440 K it is 5.55 ± 0.94 mPa s, from 1.4 to 2.8 ps. At 1620 K it is 2.08 ± 0.25 mPa s, from 0.6 to 1.2 ps.
